# Charges and bonding: Sr2HSN, polymorph S4

The nominal charges in Sr2HSN are Sr +2, H +1, S -2 and N -3.

It is one ordered structure, in space group Pmn21.

Bader's analysis divides space at the surfaces across which the electron density has no gradient, so that each nucleus has a basin. The basins were found in the density of all electrons, rebuilt from the projector-augmented waves, with the weights of Yu and Trinkle in critic2. The smooth valence density was then added up in them, since a grid can't resolve the cusps at the nuclei.

The cell has 10 atoms, and these vectors in Å, which fix the axes x, y and z and all fractional coordinates: a₁ = (-4.0146, 0.0000, 0.0000); a₂ = (0.0000, 0.0000, -6.0138); a₃ = (0.0000, -7.9858, 0.0000). The density is that of r²SCAN+rVV10 in VASP at 600 eV, on a 6×4×3 mesh of k-points, and is tabulated on a grid of 60×90×120 points.

```
       N       E                     dE             d eps       ncg     rms          rms(c)
DAV:   1    -0.133718751412E+03   -0.13372E+03   -0.20922E+00  2392   0.110E+01    0.235E+01
DAV:   2    -0.133713157827E+03    0.55936E-02   -0.62995E-02  3072   0.189E+00    0.142E+01
DAV:   3    -0.133713725491E+03   -0.56766E-03   -0.65599E-02  2688   0.134E+00    0.359E+00
DAV:   4    -0.133710747828E+03    0.29777E-02   -0.14172E-02  2912   0.793E-01    0.148E+00
DAV:   5    -0.133710915994E+03   -0.16817E-03   -0.10252E-03  2824   0.202E-01    0.583E-01
DAV:   6    -0.133710901137E+03    0.14858E-04   -0.22864E-04  2808   0.999E-02    0.297E-01
DAV:   7    -0.133710898591E+03    0.25454E-05   -0.18388E-05  3000   0.364E-02
   1 F= -.13371090E+03 E0= -.13371090E+03  d E =-.296979E-28
```

This is critic2's table, with the atoms in order of atomic number. Volumes are in bohr³, each of 0.14818 Å³. The last column has the valence electrons in each basin, and the columns cp, ncp and mult, which label the sites, aren't used. Nor are Pop and Lap, the sums of the whole density and its Laplacian, which the cusps spoil.

```
* Integrated atomic properties
# Integrable properties 1 to 4
# Id   cp   ncp   Name  Z   mult     Volume            Pop             Lap          electrons
  1    1    1      H    1   --   3.00103487E+01  7.68561552E-01 -5.40707026E-02  7.67464976E-01
  2    2    1      H    1   --   3.00103487E+01  7.68561552E-01 -5.40707026E-02  7.67464976E-01
  3    3    2      N    7   --   1.37973498E+02  8.74871404E+00 -3.69911101E-01  6.71209794E+00
  4    4    2      N    7   --   1.37973498E+02  8.74871404E+00 -3.69911101E-01  6.71209794E+00
  5    5    3      S    16  --   2.29077489E+02  1.72112631E+01 -1.55538716E+00  7.50388502E+00
  6    6    3      S    16  --   2.29077489E+02  1.72112631E+01 -1.55538716E+00  7.50388502E+00
  7    7    4      Sr   38  --   1.25252037E+02  4.12233422E+01  1.67662486E+00  8.50389660E+00
  8    8    4      Sr   38  --   1.25252037E+02  4.12233422E+01  1.67662486E+00  8.50389660E+00
  9    9    5      Sr   38  --   1.28228455E+02  3.54864805E+01  3.02744103E-01  8.51265562E+00
  10   10   5      Sr   38  --   1.28228455E+02  3.54864805E+01  3.02744102E-01  8.51265562E+00
------------------------------------------------------------------------------------------------
  Sum                            1.30108366E+03  2.06876723E+02 -7.74191822E-12  6.40000003E+01
```

The basins hold 64.000 of the cell's 64 valence electrons, and fill 192.80 of its 192.80 Å³. An atom's charge is the valence count that the calculation gives it, less the electrons N in its basin. Its radius is that of a sphere of the basin's volume.

| Site | Atoms | Fractional position | Valence | N | Charge (e) | Volume (Å³) | Radius (Å) |
| --- | --- | --- | --- | --- | --- | --- | --- |
| Sr1 | 2 | 0.000 0.512 0.368 | 10 | 8.504 | +1.496 | 18.56 | 1.64 |
| Sr2 | 2 | 0.000 0.411 0.913 | 10 | 8.513 | +1.487 | 19.00 | 1.66 |
| H | 2 | 0.000 0.851 0.815 | 1 | 0.767 | +0.233 | 4.45 | 1.02 |
| S | 2 | 0.500 0.515 0.646 | 6 | 7.504 | -1.504 | 33.95 | 2.01 |
| N | 2 | 0.000 0.008 0.867 | 5 | 6.712 | -1.712 | 20.45 | 1.70 |

For an error bar the charges were found again in r²SCAN with lighter settings: 500 eV, a 3×2×2 mesh, a grid of 48×72×96 points and no rVV10.

```
* Integrated atomic properties
# Integrable properties 1 to 4
# Id   cp   ncp   Name  Z   mult     Volume            Pop             Lap          electrons
  1    1    1      H    1   --   2.93192886E+01  7.49064422E-01 -8.73159521E-02  7.47861320E-01
  2    2    1      H    1   --   2.93192886E+01  7.49064422E-01 -8.73159521E-02  7.47861320E-01
  3    3    2      N    7   --   1.38433988E+02  8.71673221E+00  8.34873721E-02  6.73329776E+00
  4    4    2      N    7   --   1.38433988E+02  8.71673221E+00  8.34873721E-02  6.73329776E+00
  5    5    3      S    16  --   2.29267682E+02  2.17915466E+01 -5.12413360E-01  7.51169342E+00
  6    6    3      S    16  --   2.29267682E+02  2.17915466E+01 -5.12413360E-01  7.51169342E+00
  7    7    4      Sr   38  --   1.25189903E+02  3.56149244E+01  3.66369595E-01  8.49719805E+00
  8    8    4      Sr   38  --   1.25189903E+02  3.56149244E+01  3.66369595E-01  8.49719805E+00
  9    9    5      Sr   38  --   1.28330965E+02  3.48475148E+01  1.49872345E-01  8.50994967E+00
  10   10   5      Sr   38  --   1.28330965E+02  3.48475148E+01  1.49872345E-01  8.50994967E+00
------------------------------------------------------------------------------------------------
  Sum                            1.30108366E+03  2.03439565E+02 -3.68649555E-13  6.40000005E+01
```

critic2 took 0.9 s, reading the grids included, with 16 threads (AMD EPYC).

Then they were found with those settings in the hybrid HSE06.

```
       N       E                     dE             d eps       ncg     rms          rms(c)
DAV:   1    -0.796533163983E+02   -0.79653E+02   -0.88458E-01   672   0.702E+00    0.922E+00
DAV:   2    -0.796620115832E+02   -0.86952E-02   -0.51591E-02  1034   0.164E+00    0.134E+01
DAV:   3    -0.796623601505E+02   -0.34857E-03   -0.21970E-03   802   0.263E-01    0.106E+01
DAV:   4    -0.796623766931E+02   -0.16543E-04   -0.18438E-04   524   0.122E-01    0.806E+00
DAV:   5    -0.796623676276E+02    0.90655E-05   -0.10621E-04   444   0.111E-01    0.610E+00
DAV:   6    -0.796623699711E+02   -0.23435E-05   -0.79753E-05   396   0.945E-02    0.461E+00
DAV:   7    -0.796623791178E+02   -0.91467E-05   -0.63055E-05   380   0.795E-02    0.349E+00
DAV:   8    -0.796623891365E+02   -0.10019E-04   -0.37108E-05   372   0.698E-02    0.264E+00
DAV:   9    -0.796623974613E+02   -0.83248E-05   -0.27400E-05   366   0.501E-02    0.200E+00
DAV:  10    -0.796624034218E+02   -0.59605E-05   -0.14603E-05   366   0.477E-02    0.151E+00
DAV:  11    -0.796624076523E+02   -0.42305E-05   -0.95755E-06   360   0.292E-02    0.113E+00
DAV:  12    -0.796624105922E+02   -0.29400E-05   -0.53491E-06   354   0.240E-02    0.853E-01
DAV:  13    -0.796624126625E+02   -0.20703E-05   -0.37922E-06   354   0.203E-02    0.640E-01
DAV:  14    -0.796624140484E+02   -0.13858E-05   -0.26135E-06   354   0.158E-02
   1 F= -.79662414E+02 E0= -.79662414E+02  d E =-.577330E-16
```

```
* Integrated atomic properties
# Integrable properties 1 to 4
# Id   cp   ncp   Name  Z   mult     Volume            Pop             Lap          electrons
  1    1    1      H    1   --   2.90155600E+01  7.43834746E-01 -8.23759203E-02  7.42617881E-01
  2    2    1      H    1   --   2.90155614E+01  7.43834774E-01 -8.23759365E-02  7.42617917E-01
  3    3    2      N    7   --   1.38845275E+02  8.72867481E+00  6.40154787E-02  6.74491709E+00
  4    4    2      N    7   --   1.38845275E+02  8.72867475E+00  6.40158336E-02  6.74491713E+00
  5    5    3      S    16  --   2.29336171E+02  2.17899629E+01 -5.82041965E-01  7.51026403E+00
  6    6    3      S    16  --   2.29336170E+02  2.17899629E+01 -5.82041768E-01  7.51026398E+00
  7    7    4      Sr   38  --   1.25200305E+02  3.56144317E+01  4.56289482E-01  8.49669778E+00
  8    8    4      Sr   38  --   1.25200305E+02  3.56144316E+01  4.56289247E-01  8.49669768E+00
  9    9    5      Sr   38  --   1.28144517E+02  3.48429521E+01  1.44112741E-01  8.50550351E+00
  10   10   5      Sr   38  --   1.28144517E+02  3.48429523E+01  1.44112808E-01  8.50550345E+00
------------------------------------------------------------------------------------------------
  Sum                            1.30108366E+03  2.03439713E+02 -6.20239970E-12  6.40000005E+01
```

The error bar is the root of the sum of the squares of the two changes in each element's mean. It covers the settings and the choice between these two functionals, and not the choice of how to divide space.

| Element | First run (e) | Lighter settings (e) | HSE06 (e) | ± |
| --- | --- | --- | --- | --- |
| Sr | +1.492 | +1.496 | +1.499 | 0.005 |
| H | +0.233 | +0.252 | +0.257 | 0.020 |
| S | -1.504 | -1.512 | -1.510 | 0.008 |
| N | -1.712 | -1.733 | -1.745 | 0.024 |

Hirshfeld's rule divides space otherwise. It shares the density at each point among the atoms in proportion to their free, neutral densities, and usually gives smaller charges. Here it was applied to the smooth valence density of the first run.

```
* Integrated atomic properties
# Integrable properties 1 to 4
# Id   cp   ncp   Name  Z   mult     Volume            Pop             Lap          electrons
  1    1    1      H    1   --   3.16670993E+01  9.77923136E-01  7.87416229E-01  9.72000638E-01
  2    2    1      H    1   --   3.16670993E+01  9.77923136E-01  7.87416229E-01  9.72000638E-01
  3    3    2      N    7   --   6.97337443E+01  7.49224954E+00 -2.64383891E+00  5.45965165E+00
  4    4    2      N    7   --   6.97337443E+01  7.49224954E+00 -2.64383891E+00  5.45965165E+00
  5    5    3      S    16  --   1.37491067E+02  1.59746963E+01 -1.82862407E+00  6.27992652E+00
  6    6    3      S    16  --   1.37491067E+02  1.59746963E+01 -1.82862407E+00  6.27992652E+00
  7    7    4      Sr   38  --   2.07788487E+02  4.23872673E+01  1.80767202E+00  9.66002260E+00
  8    8    4      Sr   38  --   2.07788487E+02  4.23872673E+01  1.80767202E+00  9.66002260E+00
  9    9    5      Sr   38  --   2.03861430E+02  3.66062251E+01  1.87737472E+00  9.62839874E+00
  10   10   5      Sr   38  --   2.03861430E+02  3.66062251E+01  1.87737472E+00  9.62839874E+00
------------------------------------------------------------------------------------------------
  Sum                            1.30108366E+03  2.06876723E+02 -2.72113221E-10  6.40000003E+01
```

| Element | Valence | Mean N | Hirshfeld charge (e) | Bader charge (e) |
| --- | --- | --- | --- | --- |
| Sr | 10 | 9.644 | +0.356 | +1.492 |
| H | 1 | 0.972 | +0.028 | +0.233 |
| S | 6 | 6.280 | -0.280 | -1.504 |
| N | 5 | 5.460 | -0.460 | -1.712 |

The nominal charges are oxidation states that were assumed with the composition, and not calculated, so they need not be this structure's. Against them the mean Bader charges are Sr +1.49 for +2 (75%), H +0.23 for +1 (23%), S -1.50 for -2 (75%) and N -1.71 for -3 (57%).

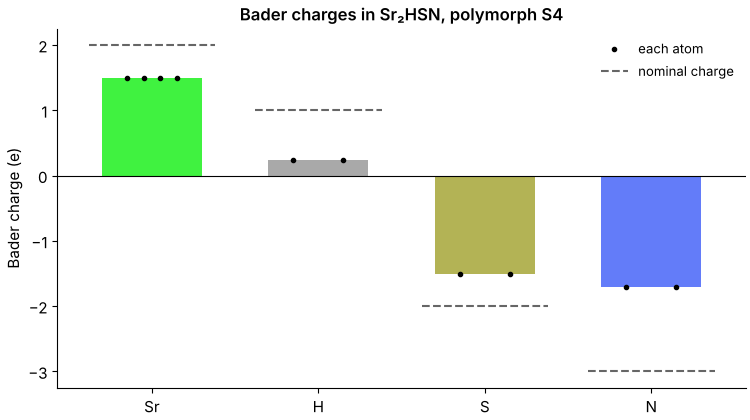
The Bader charge of each atom (dots) and each element's mean (bars), with the assumed nominal charges (dashed).

Neighbours are pairs with no third atom in the sphere that they span, and within 1.2 times either atom's nearest distance, with each distance scaled by the two covalent radii. A contact with under a fifth of the density of the densest one between the same elements is left out, as is one whose line dips twice. Along each pair's straight line the density of all electrons was interpolated, and its least value found. That lies close to the bond critical point of an unbent bond. It is low where closed shells touch, and higher where electrons are shared. Its place divides the distance into two radii.

| Pair | Distance (Å) | In the cell | Least density (e/Å³) | First radius (Å) | Second radius (Å) |
| --- | --- | --- | --- | --- | --- |
| H–N | 1.036 | 2 | 2.115 | 0.28 | 0.76 |
| Sr2–N | 2.449 | 2 | 0.283 | 1.27 | 1.18 |
| Sr2–N | 2.731 | 4 | 0.192 | 1.37 | 1.37 |
| Sr1–N | 2.753 | 4 | 0.181 | 1.40 | 1.35 |
| Sr2–S | 2.990 | 4 | 0.166 | 1.41 | 1.58 |
| Sr1–S | 2.991 | 2 | 0.165 | 1.41 | 1.59 |
| Sr1–S | 2.993 | 4 | 0.166 | 1.41 | 1.59 |
| Sr1–S | 3.028 | 2 | 0.156 | 1.42 | 1.60 |
| Sr1–H | 2.669 | 4 | 0.119 | 1.49 | 1.17 |
| Sr1–Sr2 | 3.692 | 2 | 0.047 | 1.85 | 1.85 |
| Sr1–Sr1 | 4.181 | 4 | 0.040 | 2.09 | 2.09 |

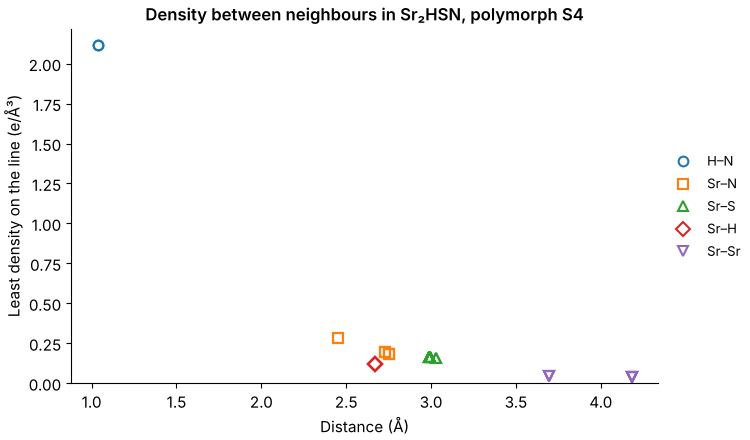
The least electron density on the straight line between each pair of neighbours, against their distance.

This is the density in e/Å³ along the densest contact of each pair of elements, against the share of the way from the first atom to the second.

| Share | H–N, 1.04 Å | Sr–N, 2.45 Å | Sr–S, 2.99 Å | Sr–H, 2.67 Å | Sr–Sr, 3.69 Å |
| --- | --- | --- | --- | --- | --- |
| 0.15 | 2.3 | 18.6 | 7.35 | 12.2 | 3.84 |
| 0.20 | 2.18 | 5.29 | 3.23 | 4.18 | 1.9 |
| 0.25 | 2.12 | 2.99 | 1.83 | 2.5 | 0.824 |
| 0.30 | 2.12 | 1.86 | 0.947 | 1.45 | 0.328 |
| 0.35 | 2.17 | 1.09 | 0.47 | 0.781 | 0.137 |
| 0.40 | 2.25 | 0.623 | 0.251 | 0.408 | 0.0716 |
| 0.45 | 2.37 | 0.381 | 0.173 | 0.223 | 0.0513 |
| 0.50 | 2.52 | 0.289 | 0.173 | 0.143 | 0.0469 |
| 0.55 | 2.71 | 0.3 | 0.225 | 0.119 | 0.0514 |
| 0.60 | 2.93 | 0.394 | 0.325 | 0.128 | 0.0717 |
| 0.65 | 3.19 | 0.588 | 0.49 | 0.164 | 0.137 |
| 0.70 | 3.64 | 0.93 | 0.731 | 0.228 | 0.326 |
| 0.75 | 4.96 | 1.47 | 1.03 | 0.331 | 0.818 |
| 0.80 | 9.7 | 2.26 | 1.34 | 0.497 | 1.89 |
| 0.85 | 27.4 | 3.23 | 2.61 | 0.774 | 3.82 |

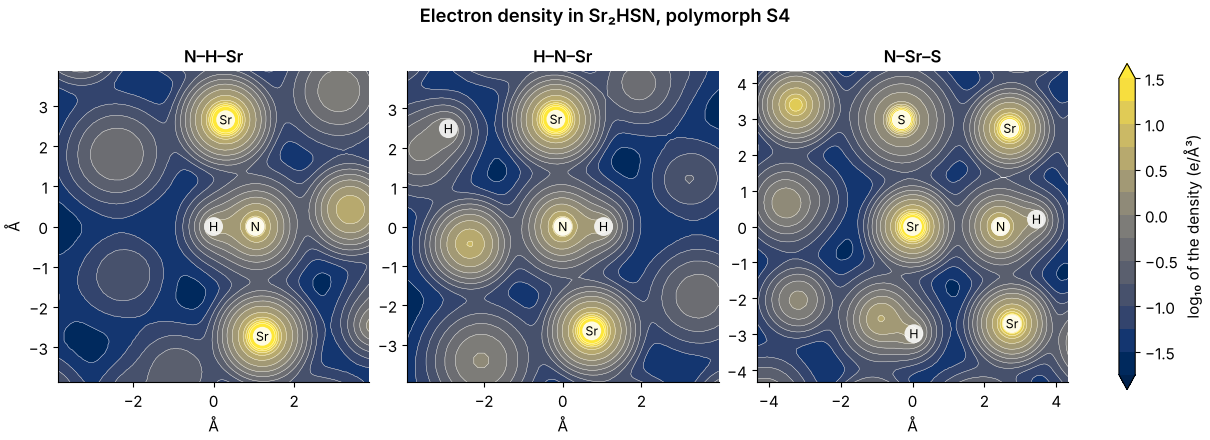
The density of all electrons in planes through N–H–Sr, H–N–Sr and N–Sr–S, with contours a quarter of a decade apart. Atoms within 0.35 Å of a plane are labelled.

The electron localisation function, ELF, is near 1 where electrons pair, 0.5 in a uniform gas, and near 0 between closed shells. It was found from the smooth valence orbitals on a grid of 24×36×48 points, so it is only qualitative near a nucleus, and means nothing inside the cores. These are its values along the same lines.

| Share | H–N | Sr–N | Sr–S | Sr–H | Sr–Sr |
| --- | --- | --- | --- | --- | --- |
| 0.25 | 0.97 | 0.87 | 0.88 | 0.89 | 0.82 |
| 0.30 | 0.95 | 0.86 | 0.81 | 0.87 | 0.52 |
| 0.35 | 0.93 | 0.76 | 0.55 | 0.78 | 0.14 |
| 0.40 | 0.91 | 0.51 | 0.20 | 0.52 | 0.04 |
| 0.45 | 0.87 | 0.21 | 0.09 | 0.20 | 0.03 |
| 0.50 | 0.81 | 0.08 | 0.16 | 0.07 | 0.03 |
| 0.55 | 0.74 | 0.17 | 0.48 | 0.06 | 0.03 |
| 0.60 | 0.65 | 0.40 | 0.75 | 0.12 | 0.04 |
| 0.65 | 0.53 | 0.65 | 0.84 | 0.27 | 0.14 |
| 0.70 | 0.39 | 0.79 | 0.87 | 0.48 | 0.50 |
| 0.75 | 0.26 | 0.81 | 0.85 | 0.67 | 0.80 |

| Pair | Mean ELF where the density is least |
| --- | --- |
| H–N | 0.96 |
| Sr–N | 0.10 |
| Sr–S | 0.09 |
| Sr–H | 0.06 |
| Sr–Sr | 0.04 |

Its maxima above 0.6 that lie over 0.45 Å from every nucleus mark bonding pairs, lone pairs, or the closed outer shell of an anion or a cation. One this close to a heavy atom can lie inside its core. In a void with almost no density the function is unreliable. Those over 0.5 Å beyond the nearest atom's covalent radius aren't listed. This is the highest beside each site.

| Nearest site | ELF | Fractional position | Distance (Å) | Next nearest | Its distance (Å) |
| --- | --- | --- | --- | --- | --- |
| Sr2 | 0.90 | 0.000 0.528 0.917 | 0.70 | H | 2.10 |
| Sr1 | 0.89 | 0.042 0.472 0.292 | 0.68 | H | 2.16 |
| N | 0.88 | 0.833 0.056 0.875 | 0.73 | H | 1.48 |
| S | 0.87 | 0.333 0.472 0.708 | 0.87 | Sr2 | 2.14 |

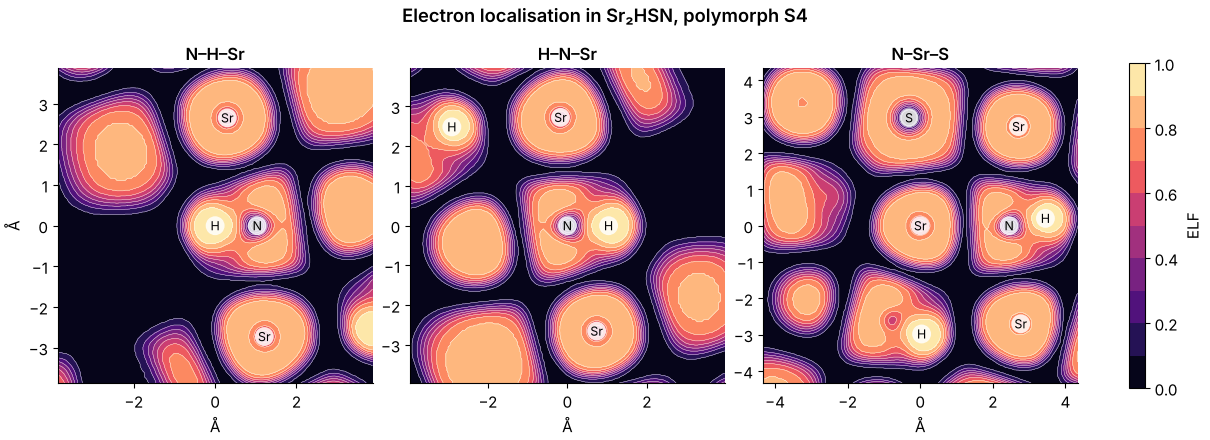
The electron localisation function of the valence electrons in planes through N–H–Sr, H–N–Sr and N–Sr–S. Atoms within 0.35 Å of a plane are labelled, and values inside their cores mean nothing. Any specks or ragged edges where the density is low are numerical noise.

VASP averages an electron's electrostatic energy in the smooth density over a small sphere round each nucleus. Between atoms of one element, a lower energy tends to bind the core electrons more tightly. It isn't a core level, which also feels exchange and correlation, and the true shape of the atom's own shells inside its sphere. So calculated core levels can split by more or less. These are VASP's values in eV, with the atoms in order of atomic number.

```
 average (electrostatic) potential at core
       1 -34.3702       2 -34.3702       3-120.6559       4-120.6559       5-139.2802
       6-139.2802       7 -61.0129       8 -61.0129       9 -60.8849      10 -60.8849
```

| Site | Energy at the core (eV) | Below the element's mean (eV) | Madelung potential of the Bader charges (V) | Of the nominal charges (V) |
| --- | --- | --- | --- | --- |
| Sr1 | -61.013 | +0.06 | -12.92 | -16.86 |
| Sr2 | -60.885 | -0.06 | -13.13 | -18.59 |
| H | -34.370 | 0.00 | -11.83 | -25.95 |
| S | -139.280 | 0.00 | +12.27 | +16.93 |
| N | -120.656 | 0.00 | +17.39 | +32.87 |

The Madelung potentials are Ewald sums over point charges at the other nuclei. A higher one binds electrons more tightly, but it leaves out the atom's own charge and the shapes of its neighbours, so it need not follow small shifts. Their energy, E = ½ Σ qV, is -8.98 eV per atom with the Bader charges and -22.93 with the nominal ones.
